# Growing a film: the amorphous limit and substrates: LuTa3SeBr22, polymorph S2

The nominal charges in LuTa3SeBr22 are Lu +3, Ta +5, Se +4 and Br -1.

Five copies of S1, of 108 atoms each, were melted in the learned potential at 2000 K, which is superheated and no melting point, and held there for 8 ps. Each liquid was relaxed as it stood, and also cooled from 1500 to 400 K at 34.4 K/ps and then relaxed.

To melt it, the crystal was expanded and heated in steps. The slowest element's mean square displacement in each step, as the median of the five, and then in each held liquid over its second half:
```
1200 K  0.71 Å²
1600 K  2.18 Å²
2000 K  4.17 Å²
in the liquids: 6.4 6.2 2.7 7.7 3.7 Å²
```

Energies in meV/atom at 0 K. Strongest Bragg peak (S1 has 0.98; above 0.5 not counted as a glass). Share of the nominal anions bonded to another one.
```
melt  quench   E - E(S1)  V/V(S1)  Bragg peak  paired anions
   1  at once      +73.8     1.13        0.18           0.11
   2  at once      +79.8     1.14        0.14           0.10
   3  at once      +70.4     1.15        0.16           0.08
   4  at once      +73.4     1.16        0.16           0.10
   5  at once      +70.0     1.16        0.15           0.14
   1  cooled       +61.6     1.15        0.14           0.09
   2  cooled       +71.6     1.15        0.20           0.11
   3  cooled       +56.9     1.13        0.14           0.09
   4  cooled       +70.8     1.17        0.17           0.10
   5  cooled       +66.0     1.16        0.17           0.10
at once: 5 glasses, lowest +70.0, mean +73.5, standard deviation 3.9
cooled: 5 glasses, lowest +56.9, mean +65.4, standard deviation 6.2
```

The samples are small and were cooled in picoseconds, so a real amorphous film would lie lower, and the limit is an upper bound. The standard deviation is between melts, and leaves out the error of the potential. Only lattices were compared, with nothing calculated of the interface or of reactions at it. Matches in large cells often arise by chance. The glasses have more bonds between anions than the crystal, so they aren't quite the same compound in another arrangement.

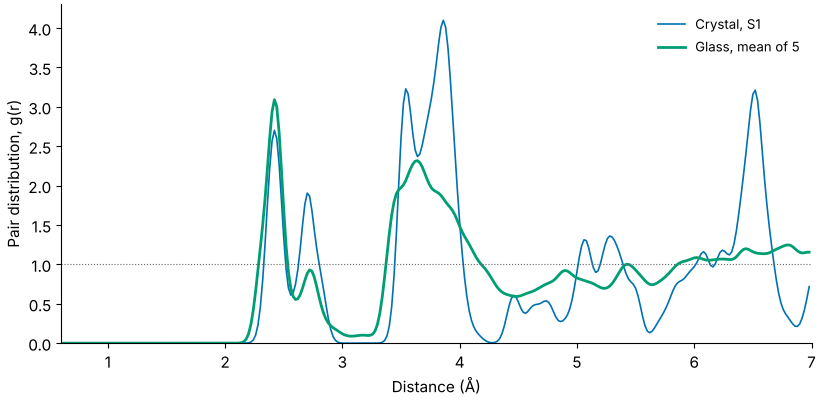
The pair distribution of all atoms in S1 and in the cooled glasses, broadened by 0.05 Å.

Each close polymorph's matches follow. Planes are indexed in the conventional cell on the first line, and a positive strain stretches the film.

```
S2: P1, a b c 6.593 7.200 19.908, angles 89.9 89.7 63.3, from DFT
substrate  face        film plane  cells, film:substrate  area (Å²)  film's strains (%)
CdTe       (0 0 1)     (0 0 1)                       2:4       85.1  +1.49 -1.15
MgF2       (0 0 1)     (0 0 1)                       2:4       84.5  +1.10 -1.53
KBr        (0 0 1)     (0 0 1)                       2:4       85.5  +1.70 -0.95
TiO2       (0 0 1)     (0 0 1)                       2:4       84.0  +0.83 -1.79
MgO        (0 0 1)     (0 0 1)                      2:10       87.6  +2.99 +0.31
substrates that match: 5 of 29
```

```
S1: P1, a b c 6.598 7.231 18.299, angles 100.4 99.9 91.1, from DFT
substrate  face        film plane  cells, film:substrate  area (Å²)  film's strains (%)
TiO2       (1 1 0)     (0 0 1)                       2:5       95.6  +2.26 -1.97
substrates that match: 1 of 29
```

```
S3: P1, a b c 6.587 13.673 19.596, angles 103.1 96.2 95.5, from DFT
substrates that match: 0 of 29
```

```
S6: P1, a b c 6.579 6.617 20.061, angles 89.0 83.6 79.5, from DFT
substrate  face        film plane  cells, film:substrate  area (Å²)  film's strains (%)
SrTiO3     (1 1 0)     (0 0 1)                       2:4       85.9  +2.17 -1.78
substrates that match: 1 of 29
```

```
S4: P1, a b c 6.587 14.742 18.141, angles 100.5 93.2 99.3, from DFT
substrate  face        film plane  cells, film:substrate  area (Å²)  film's strains (%)
MgO        (0 0 1)     (0 0 1)                      1:11       96.4  +1.19 -0.58
substrates that match: 1 of 29
```

```
S5: Pc, a b c 17.727 7.607 12.664, angles 90.0 90.4 90.0, from DFT
substrates that match: 0 of 29
```

```
S7: Pc, a b c 6.206 6.577 42.112, angles 90.0 98.5 90.0, from DFT
substrate  face        film plane  cells, film:substrate  area (Å²)  film's strains (%)
MgF2       (1 1 0)     (0 0 1)                       1:2       39.4  -1.19 -2.36
BaF2       (1 1 0)     (0 0 1)                       2:3       80.6  -0.56 -0.65
Cu         (1 1 1)     (0 0 1)                      2:15       82.4  +1.42 -0.54
substrates that match: 3 of 29
```

```
S8: P2, a b c 6.207 41.654 6.575, angles 90.0 90.9 90.0, from DFT
substrate  face        film plane  cells, film:substrate  area (Å²)  film's strains (%)
MgF2       (1 1 0)     (0 1 0)                       1:2       39.4  -0.77 -2.75
BaF2       (1 1 0)     (0 1 0)                       2:3       80.6  +0.21 -1.38
Cu         (1 1 1)     (0 1 0)                      2:15       82.4  +1.71 -0.79
substrates that match: 3 of 29
```

```
F1: P1, a b c 6.655 11.388 12.451, angles 113.4 95.2 94.7, from DFT, at this ordering's positions with shared sites taken as one
substrate  face        film plane  cells, film:substrate  area (Å²)  film's strains (%)
SrTiO3     (1 1 0)     (0 1 -1)                      1:4       85.9  +1.52 -1.84
Cu         (1 1 1)     (0 1 -1)                     1:16       87.8  +2.04 -0.14
substrates that match: 2 of 29
```

```
S306: P1, a b c 7.041 16.534 16.630, angles 76.8 79.8 78.3, from DFT
substrate  face        film plane  cells, film:substrate  area (Å²)  film's strains (%)
Ge         (1 1 0)     (0 1 0)                       1:5      113.0  +0.93 -2.84
GaAs       (1 1 0)     (0 1 0)                       1:5      112.8  +0.85 -2.92
substrates that match: 2 of 29
```

```
S1132: Pc, a b c 13.063 9.991 17.010, angles 90.0 123.3 90.0, from DFT
substrates that match: 0 of 29
```

Those substrates' conventional cells, in Å, as relaxed in r²SCAN+rVV10:
```
CdTe     F-43m     6.523 6.523 6.523
MgF2     P4_2/mnm  4.595 4.595 3.030
KBr      Fm-3m     6.537 6.537 6.537
TiO2     P4_2/mnm  4.583 4.583 2.951
MgO      Fm-3m     4.187 4.187 4.187
SrTiO3   Pm-3m     3.897 3.897 3.897
BaF2     Fm-3m     6.166 6.166 6.166
Cu       Fm-3m     3.561 3.561 3.561
Ge       Fd-3m     5.654 5.654 5.654
GaAs     F-43m     5.649 5.649 5.649
```
